# The vibrations of FeCuNiO3

The nominal charges in FeCuNiO3 are Fe +2, Cu +2, Ni +2 and O -2. These are the harmonic vibrations of its low states, in a learned interatomic potential.

## S1, at 0.0 meV/atom

Harmonic phonons, in a supercell of 144 atoms: the mean frequency is 9.95 THz and the highest 22.23 THz.
At Γ, in THz: 0.00 0.00 0.00 1.11 1.12 2.03 2.10 2.67 2.90 2.95 2.96 3.52 3.53 3.56 3.61 4.06 4.31 4.43 4.68 4.77 4.90 5.00 5.10 5.30 5.36 5.46 5.68 5.98 6.49 7.88 8.57 8.79 8.85 8.88 9.31 9.45 9.74 10.10 10.22 10.29 10.36 10.40 10.62 11.07 11.07 11.08 11.16 11.27 12.00 12.49 13.00 13.01 13.25 13.30 13.52 13.57 13.77 13.82 13.82 14.77 15.44 16.69 16.79 16.92 18.53 18.72 19.86 19.95 20.27 20.77 20.79 22.23
At the few wave vectors tested for instability, no mode lies below 0.3i THz.
The zero-point energy is 61.7 meV/atom. The vibrational free energy is 32.3 meV/atom at 300 K and -185.5 at 900 K, with entropies of 2.50 and 5.48 k per atom.

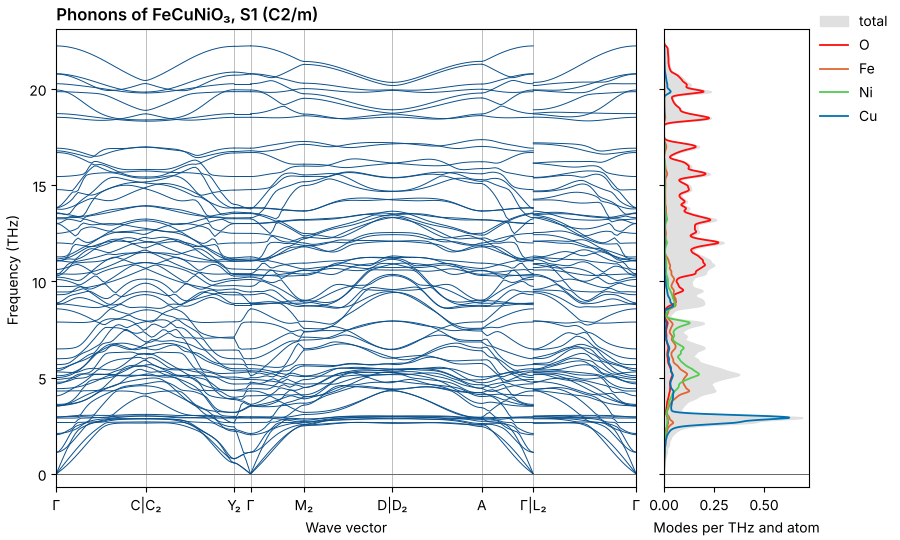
The phonon dispersion of S1, the lowest state, and its density of states by element, from finite displacements in a supercell of 1152 atoms in the learned potential, with no splitting of longitudinal and transverse optical modes at Γ. No branch is imaginary. The top tenth of the frequency range, which ends near 22.2 THz, is 87% O by kinetic energy, and the lowest 15% of the modes are 71% Cu.

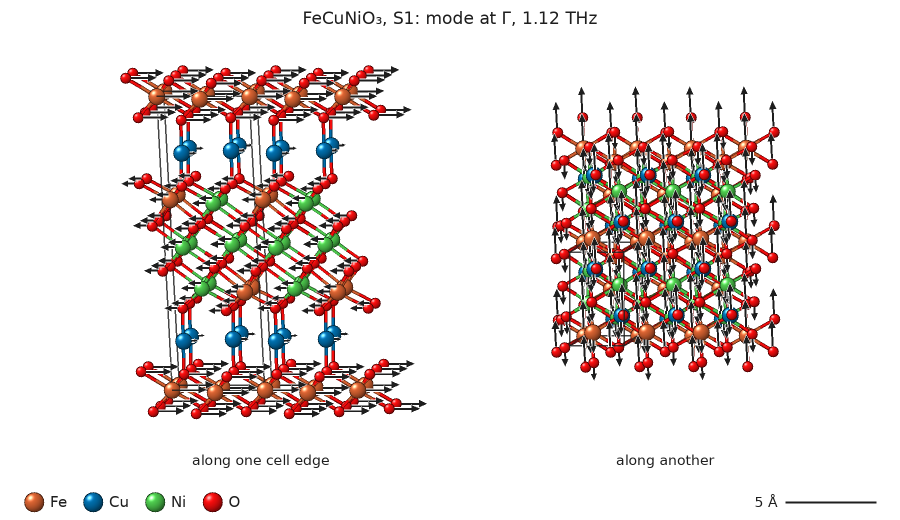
The lowest optical mode at Γ, in S1: 1.12 THz (37 cm⁻¹). By kinetic energy it is 45% Fe, 29% O and 20% Ni. The arrows give the atoms' displacements, much enlarged and seen along two edges of the cell. Those under 15% of the largest are left out.

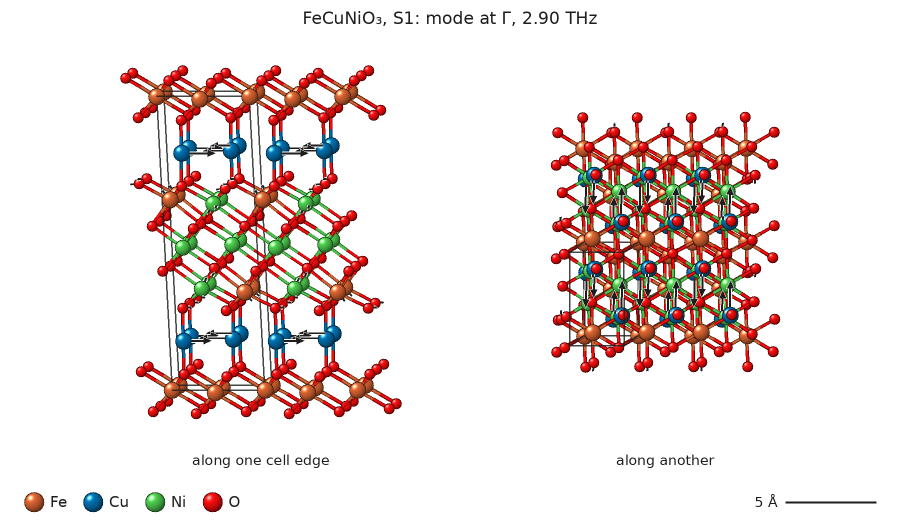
The mode at Γ in which Cu carries most of the motion, in S1: 2.90 THz (97 cm⁻¹). By kinetic energy it is 96% Cu. The arrows give the atoms' displacements, much enlarged and seen along two edges of the cell. Those under 15% of the largest are left out.

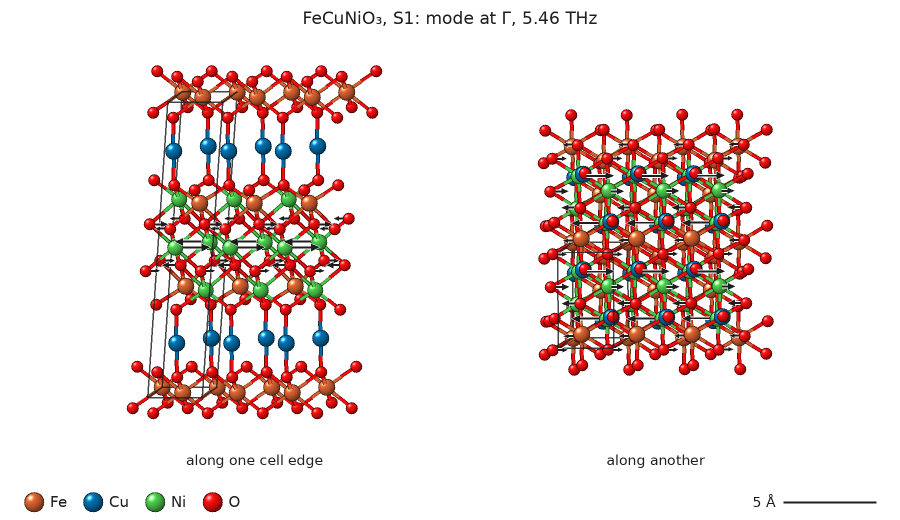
The mode at Γ in which Ni carries most of the motion, in S1: 5.46 THz (182 cm⁻¹). By kinetic energy it is 90% Ni. The arrows give the atoms' displacements, much enlarged and seen along two edges of the cell. Those under 15% of the largest are left out.

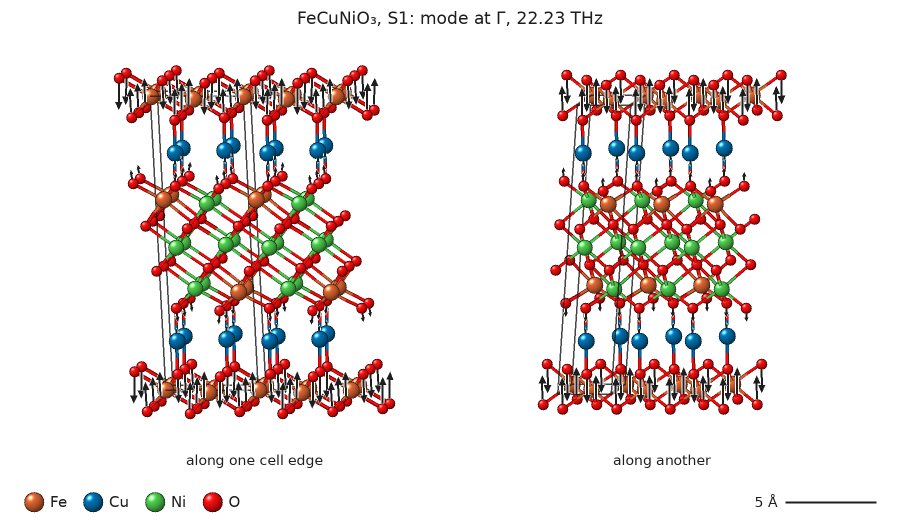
The highest mode at Γ, in S1: 22.23 THz (742 cm⁻¹). By kinetic energy it is 89% O and 11% Cu. The arrows give the atoms' displacements, much enlarged and seen along two edges of the cell. Those under 15% of the largest are left out.

## S3, at +0.6 meV/atom

Harmonic phonons, in a supercell of 84 atoms: the mean frequency is 9.98 THz and the highest 20.99 THz.
At Γ, in THz: 0.00 0.00 0.00 2.81 2.83 3.07 3.13 3.68 3.70 4.29 4.40 5.00 5.12 6.06 7.89 8.02 8.55 8.72 9.36 9.48 10.18 11.49 12.71 13.07 13.18 13.29 13.31 13.35 13.98 14.29 16.33 17.12 18.30 19.88 20.65 20.99
At the few wave vectors tested for instability, no mode lies below 0.3i THz.
The zero-point energy is 61.9 meV/atom. The vibrational free energy is 32.1 meV/atom at 300 K and -186.6 at 900 K, with entropies of 2.52 and 5.50 k per atom.

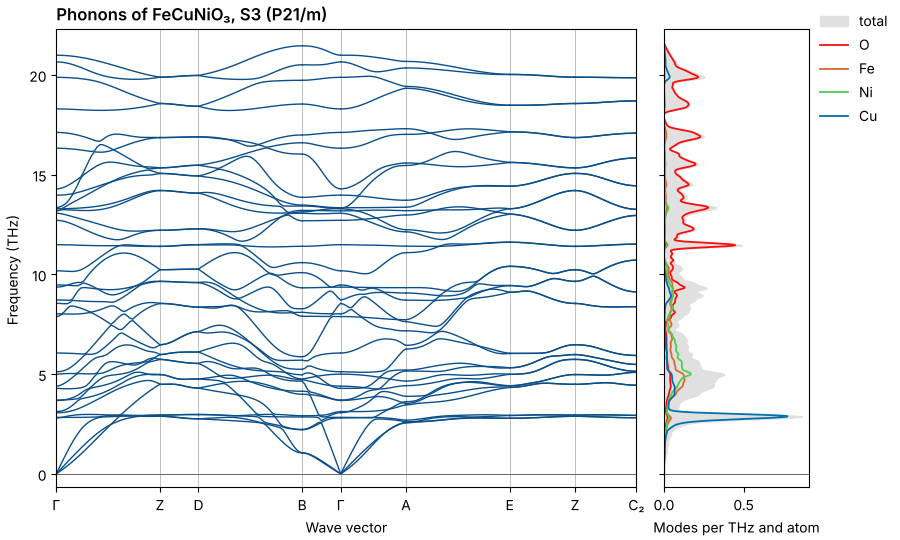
The phonon dispersion of S3, at +0.6 meV/atom, and its density of states by element, from finite displacements in a supercell of 576 atoms in the learned potential, with no splitting of longitudinal and transverse optical modes at Γ. No branch is imaginary. The top tenth of the frequency range, which ends near 21.5 THz, is 86% O by kinetic energy, and the lowest 15% of the modes are 69% Cu.
